# The orderings of K2Ca2Ge3F18 on framework F1

The nominal charges in K2Ca2Ge3F18 are K +1, Ca +2, Ge +4 and F -1. This lists ways in which its elements can be arranged on one framework, each relaxed, atoms and cell together. These energies come from a learned interatomic potential, not from DFT, and are for static structures at zero pressure.

Framework F1 was taken from state S2. In its cell of 50 atoms, K and Ca share sites, which gives 70 arrangements. With the shared sites taken as alike it has space group P21, and 2 symmetry operations map the cell on itself. Symmetry leaves 38 distinct ones, and all were relaxed. In 23 the atoms left the framework as they relaxed.

The mean cell, in Å and degrees: a 4.819, b 9.399, c 15.868, α 90.2, β 98.0, γ 89.9
Its other atoms, in fractional coordinates:
Ge 0.705 0.454 0.682
Ge 0.297 0.052 0.176
Ge 0.821 0.946 0.822
Ge 0.249 0.542 0.323
Ge 0.034 0.498 0.000
Ge 0.514 0.000 0.500
F 0.648 0.053 0.406
F 0.513 0.174 0.242
F 0.386 0.951 0.595
F 0.959 0.940 0.725
F 0.903 0.544 0.094
F 0.455 0.420 0.389
F 0.564 0.444 0.780
F 0.163 0.446 0.904
F 0.069 0.585 0.411
F 0.065 0.817 0.863
F 0.494 0.105 0.092
F 0.447 0.336 0.638
F 0.995 0.400 0.297
F 0.415 0.493 0.234
F 0.960 0.577 0.730
F 0.483 0.598 0.656
F 0.550 0.914 0.203
F 0.114 0.003 0.260
F 0.056 0.084 0.856
F 0.573 0.077 0.782
F 0.107 0.936 0.103
F 0.681 0.955 0.920
F 0.020 0.659 0.260
F 0.838 0.468 0.586
F 0.790 0.099 0.559
F 0.302 0.153 0.495
F 0.724 0.849 0.504
F 0.236 0.907 0.441
F 0.244 0.650 0.002
F 0.753 0.595 0.942
F 0.320 0.404 0.057
F 0.828 0.344 0.994
F 0.058 0.193 0.148
F 0.931 0.317 0.716
F 0.490 0.679 0.350
F 0.576 0.813 0.787
The shared sites:
1 0.436 0.209 0.928
2 0.885 0.302 0.437
3 0.664 0.809 0.061
4 0.125 0.707 0.573
5 0.344 0.634 0.832
6 0.837 0.848 0.336
7 0.194 0.136 0.673
8 0.709 0.351 0.166

Each line gives the elements on the shared sites in that order, the space group before relaxing if it isn't P1, the number of arrangements that symmetry makes the same as this one, the relaxed volume in Å³/atom, and the energy in meV per atom above the lowest state of K2Ca2Ge3F18 that the search found. 

Ca K Ca K Ca K K Ca, ×2, 14.36, +39.6, left the framework
K Ca K K K Ca Ca Ca, ×2, 14.09, +20.9
Ca Ca K K Ca K Ca K, ×2, 14.48, +28.2
K Ca Ca K Ca K Ca K, P21, ×1, 14.31, +21.1
Ca Ca K K Ca Ca K K, ×2, 14.01, +15.6, left the framework
Ca Ca Ca K K K K Ca, ×2, 14.18, +30.7, left the framework
K K K K Ca Ca Ca Ca, P21, ×1, 13.92, 0.0
K K K Ca Ca K Ca Ca, ×2, 14.09, +21.7, left the framework
Ca Ca K Ca Ca K K K, ×2, 14.35, +27.1, left the framework
K Ca K Ca K K Ca Ca, ×2, 14.03, +31.2
Ca K K Ca K Ca K Ca, P21, ×1, 14.33, +21.1
Ca Ca Ca Ca K K K K, P21, ×1, 14.65, +25.7, left the framework
Ca K K Ca K K Ca Ca, ×2, 14.05, +21.6, left the framework
K Ca Ca K Ca K K Ca, ×2, 14.34, +22.1
Ca K K K K Ca Ca Ca, ×2, 14.13, +17.8
Ca Ca K K Ca K K Ca, ×2, 14.61, +28.7
Ca K Ca K Ca K Ca K, ×2, 14.26, +23.2, left the framework
Ca Ca Ca K K K Ca K, ×2, 14.22, +27.8, left the framework
Ca K Ca Ca K K K Ca, ×2, 14.24, +28.7, left the framework
Ca Ca K Ca K K Ca K, ×2, 14.23, +32.2, left the framework
Ca K K Ca Ca K Ca K, P21, ×1, 14.63, +28.3, left the framework
K Ca K Ca Ca K K Ca, ×2, 14.29, +28.4, left the framework
K Ca K K Ca Ca K Ca, ×2, 14.00, +19.3
Ca K Ca K K K Ca Ca, ×2, 14.14, +26.2, left the framework
K Ca K K Ca K Ca Ca, ×2, 14.10, +18.0
Ca K Ca K K Ca K Ca, ×2, 14.10, +16.7, left the framework
Ca Ca K K K Ca Ca K, ×2, 14.45, +26.9
Ca K K K Ca Ca K Ca, ×2, 14.17, +21.2
K Ca Ca K K K Ca Ca, ×2, 14.21, +23.3, left the framework
Ca Ca K K K K Ca Ca, ×2, 14.15, +24.5
Ca Ca Ca K Ca K K K, ×2, 14.28, +30.6, left the framework
Ca K K K Ca K Ca Ca, ×2, 14.13, +30.2, left the framework
K Ca Ca K K Ca K Ca, P21, ×1, 14.17, +23.8, left the framework
Ca Ca K K K Ca K Ca, ×2, 13.94, +29.2
K K Ca K Ca K Ca Ca, ×2, 14.09, +19.9, left the framework
Ca Ca K Ca K K K Ca, ×2, 14.23, +26.3, left the framework
K Ca Ca Ca K K K Ca, ×2, 14.30, +33.7, left the framework
Ca K K Ca Ca K K Ca, ×2, 14.55, +25.6, left the framework

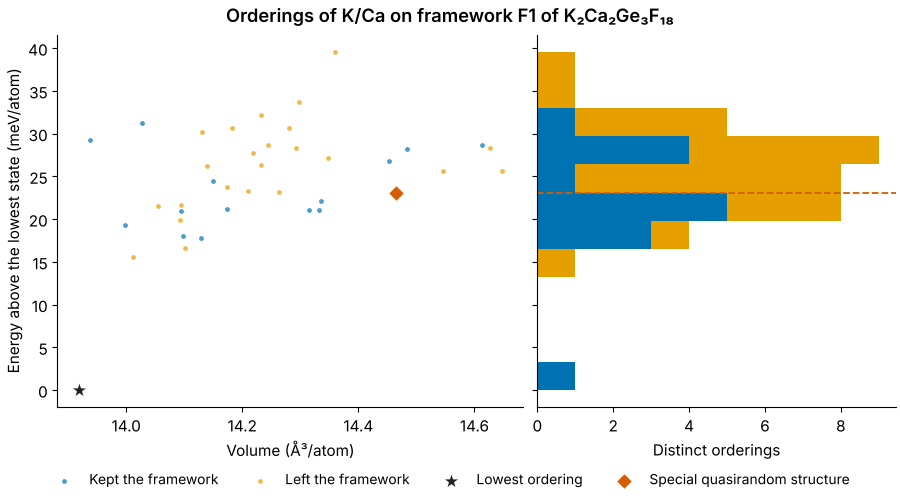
The 38 distinct orderings of K/Ca in the 50-atom cell of framework F1 lie from 0.0 to +39.6 meV/atom once relaxed. The special quasirandom structure lies at +23.0. The mean over all arrangements is +25.0. In 23 the atoms left the framework.
